# Field gradients at the nuclei: Y2Ti3Pb3H30, polymorph S15

The nominal charges in Y2Ti3Pb3H30 are Y +3, Ti +4, Pb +4 and H -1.

A nucleus with a spin above 1/2 isn't spherical, so its energy depends on its direction in the gradient of the electric field at its site. That gradient is a traceless tensor, zero at a cubic site, and comes mostly from the atom's own p and d electrons close to the nucleus. It is therefore a sensitive mark of how a site is bonded. Its principal values are ordered so that |Vxx| ≤ |Vyy| ≤ |Vzz|, and it is described by Vzz and the asymmetry η = |Vxx − Vyy|/|Vzz|. The sign of Vzz means little where η is near 1.

VASP finds the tensor from the all-electron density that the PAW method rebuilds inside each atom. The structures are held as they were relaxed in r²SCAN+rVV10, and the dispersion term, which hardly touches the density, is left out here. Each run is made in r²SCAN and again in LAK, a meta-GGA of another design, and the difference is the error bar. Each functional has its own zero of total energy, so the two energies can't be compared. The bar shows how far a value hangs on the functional, and leaves out the error of the structure, vibrations and spin–orbit coupling. Like atoms' values are averaged. A gradient under 0.005×10²¹ V/m² is within the numerical noise, and gets no η or coupling.

The coupling C_Q = eQVzz/h sets the levels of H = h C_Q [3Iz² − I(I + 1) + η(Ix² − Iy²)]/(4I(2I − 1)), whose transitions in no magnetic field are the lines of quadrupole resonance. Nuclear constants, which are inputs: ²H, spin 1, Q = 2.858 mb; ⁴⁹Ti, spin 7/2, Q = 247 mb. The usual NMR nuclei of Y, Pb have no quadrupole moment, so their gradients split no NMR line.

Polymorph S15 has the space group P1 and 38 atoms in its cell. Taken as metals: Y2Ti3Pb3H30, TiH2, Pb.

For reference, H2, TiH2, YH3 and Pb are relaxed in the same way and put through the same calculation. They made up the lowest mixture of competing phases at 0 K in the learned potential of the structure search. DFT may favour another mixture, so a sample that split could hold other phases, with other spectra.

## Y2Ti3Pb3H30, polymorph S15

Within 0.02 Å its space group is P1, and its cell of 38 atoms has these vectors in Å, which fix x, y and z: a₁ = (3.2922, -0.0136, 0.0090); a₂ = (0.0149, 3.3683, -0.0090); a₃ = (0.2984, 1.5594, 40.1826). Each atom's number in VASP's tables for this cell (a supercell has its own), its site and its fractional coordinates are:

```
  1 H1    0.31861 0.89564 0.45458
  2 H2    0.27772 0.86155 0.56222
  3 H3    0.80079 0.38660 0.49366
  4 H4    0.43219 0.81105 0.44042
  5 H5    0.87182 0.24403 0.61926
  6 H6    0.75907 0.35140 0.60576
  7 H7    0.36884 0.52675 0.04384
  8 H8    0.36786 0.54971 0.99126
  9 H9    0.36121 0.08396 0.91305
 10 H10   0.86388 0.10168 0.87169
 11 H11   0.36404 0.60249 0.87014
 12 H12   0.86958 0.61905 0.83272
 13 H13   0.85752 0.04964 0.99125
 14 H14   0.87471 0.02819 0.04061
 15 H15   0.35696 0.57068 0.94312
 16 H16   0.85942 0.07092 0.94274
 17 H17   0.93902 0.33184 0.40307
 18 H18   0.90926 0.28203 0.50755
 19 H19   0.36046 0.72758 0.66384
 20 H20   0.25148 0.81620 0.67806
 21 H21   0.25615 0.64053 0.78595
 22 H22   0.75588 0.28794 0.72018
 23 H23   0.39508 0.76728 0.54872
 24 H24   0.44302 0.86679 0.33616
 25 H25   0.87210 0.13345 0.79872
 26 H26   0.87304 0.00830 0.08816
 27 H27   0.48926 0.64310 0.78591
 28 H28   0.82106 0.21620 0.73706
 29 H29   0.35901 0.92185 0.35266
 30 H30   0.83879 0.41830 0.38799
 31 Ti1   0.37941 0.01709 0.06609
 32 Ti2   0.35772 0.06053 0.96620
 33 Ti3   0.86682 0.53890 0.01600
 34 Y1    0.36755 0.11816 0.83264
 35 Y2    0.85953 0.58644 0.90656
 36 Pb1   0.02394 0.49130 0.12726
 37 Pb2   0.95195 0.43111 0.26315
 38 Pb3   0.46358 0.95805 0.20156
```

| Site | Atoms in the cell | Neighbours (within 1.2 times either atom's nearest, as they are or scaled by covalent radii, with no atom but hydrogen between; a cation among anions lists only those) |
| --- | --- | --- |
| H1 | 1 | 1 H at 0.74 Å |
| H2 | 1 | 1 H at 0.74 Å |
| H3 | 1 | 1 H at 0.74 Å |
| H4 | 1 | 1 H at 0.74 Å |
| H5 | 1 | 1 H at 0.74 Å |
| H6 | 1 | 1 H at 0.74 Å |
| H7 | 1 | 4 Ti at 1.91–2.00 Å; 1 H at 2.11 Å |
| H8 | 1 | 4 Ti at 1.92–1.96 Å; 2 H at 1.94–2.11 Å |
| H9 | 1 | 8 H at 2.03–2.41 Å; 1 Ti at 2.14 Å; 4 Y at 2.36–2.38 Å |
| H10 | 1 | 4 Y at 2.19–2.28 Å; 8 H at 2.30–2.36 Å |
| H11 | 1 | 4 Y at 2.20–2.26 Å; 8 H at 2.23–2.41 Å |
| H12 | 1 | 8 H at 2.17–2.30 Å; 4 Y at 2.35–2.36 Å |
| H13 | 1 | 4 Ti at 1.92–1.96 Å; 2 H at 1.95–1.99 Å |
| H14 | 1 | 2 H at 1.91–1.99 Å; 4 Ti at 1.92–1.96 Å |
| H15 | 1 | 2 Ti at 1.92 Å; 3 H at 1.94–2.07 Å; 2 Y at 2.20–2.21 Å |
| H16 | 1 | 2 Ti at 1.89–1.90 Å; 3 H at 1.95–2.04 Å; 2 Y at 2.22 Å |
| H17 | 1 | 1 H at 0.74 Å |
| H18 | 1 | 1 H at 0.74 Å |
| H19 | 1 | 1 H at 0.74 Å |
| H20 | 1 | 1 H at 0.74 Å |
| H21 | 1 | 1 H at 0.77 Å; 3 H at 2.16–2.26 Å; 2 Y at 2.55–2.56 Å |
| H22 | 1 | 1 H at 0.75 Å |
| H23 | 1 | 1 H at 0.74 Å |
| H24 | 1 | 1 H at 0.75 Å; 4 Pb at 3.71–3.81 Å |
| H25 | 1 | 2 Y at 2.14 Å; 7 H at 2.16–2.49 Å |
| H26 | 1 | 2 Ti at 1.86–1.88 Å; 1 H at 1.91 Å; 2 Pb at 2.36 Å |
| H27 | 1 | 1 H at 0.77 Å; 3 H at 2.16–2.27 Å; 2 Y at 2.54–2.56 Å |
| H28 | 1 | 1 H at 0.75 Å; 1 H at 2.49 Å |
| H29 | 1 | 1 H at 0.75 Å |
| H30 | 1 | 1 H at 0.74 Å |
| Ti1 | 1 | 6 H at 1.86–1.96 Å |
| Ti2 | 1 | 9 H at 1.89–2.14 Å |
| Ti3 | 1 | 8 H at 1.92–2.00 Å |
| Y1 | 1 | 14 H at 2.14–2.56 Å |
| Y2 | 1 | 12 H at 2.19–2.38 Å |
| Pb1 | 1 | 2 H at 2.36 Å |
| Pb2 | 1 | 4 H at 3.71–3.81 Å |
| Pb3 | 1 | 12 Pb at 3.29–3.88 Å |

The main run is in r²SCAN, on a 13×12×1 mesh of k-points. Its settings, its last cycles and its gradients are:

```
ENCUT = 600
LASPH = True
EDIFF = 7.6e-06
ISMEAR = 0
SIGMA = 0.1
METAGGA = R2SCAN
LEFG = True

       N       E                     dE             d eps       ncg     rms          rms(c)
DAV:  69    -0.365173865441E+03    0.86397E-05   -0.20071E-06 12176   0.129E-02    0.313E-02
DAV:  70    -0.365173851479E+03    0.13962E-04   -0.37568E-06 14344   0.221E-02    0.254E-02
DAV:  71    -0.365173844667E+03    0.68125E-05   -0.93456E-06 15320   0.189E-02
   1 F= -.36517384E+03 E0= -.36515881E+03  d E =-.300754E-01

Electric field gradients (V/A^2)
---------------------------------------------------------------------
 ion       V_xx      V_yy      V_zz      V_xy      V_xz      V_yz
---------------------------------------------------------------------
   1      -4.270    -7.810    12.081    -9.948   -18.234    15.266
   2      -3.452    -6.021     9.473   -11.354   -17.982    16.054
   3      -4.795    -6.470    11.265   -10.434    17.513   -16.172
   4      -4.244    -7.781    12.025    -9.945   -18.192    15.237
   5      -3.931    -5.902     9.833   -11.181    17.750   -16.256
   6      -3.915    -5.884     9.799   -11.170    17.720   -16.231
   7      -1.598     2.755    -1.157     0.019    -0.238    -0.005
   8       0.976    -0.655    -0.321    -0.006    -0.181    -0.000
   9       0.556     0.788    -1.344    -0.006    -0.013    -0.008
  10      -1.755     0.144     1.611     0.009    -0.034     0.012
  11      -0.367    -1.098     1.465    -0.002    -0.004    -0.010
  12       1.744     1.905    -3.649    -0.006     0.006    -0.012
  13       0.738    -0.674    -0.064    -0.006    -0.072     0.002
  14       0.692     0.443    -1.135    -0.002    -0.525     0.003
  15      -3.227     3.147     0.081     0.029     0.004     0.006
  16       3.739    -3.746     0.006    -0.031    -0.114     0.003
  17      -6.446    -9.824    16.271    -7.859    17.697   -14.291
  18      -4.823    -6.495    11.318   -10.441    17.546   -16.200
  19      -5.223    -7.055    12.278    -9.945   -17.533    15.992
  20      -5.211    -7.041    12.252    -9.956   -17.560    16.014
  21      26.077   -13.432   -12.645     0.297    -0.332     0.013
  22     -11.846   -11.924    23.771    -4.062    12.713   -12.577
  23      -3.434    -6.006     9.441   -11.342   -17.945    16.021
  24      -9.597   -12.041    21.637    -4.968   -15.371    12.057
  25       3.735    -3.491    -0.244    -0.030     0.028     0.006
  26       7.437    -5.672    -1.766    -0.051     0.537     0.020
  27      26.087   -13.422   -12.664     0.277     0.420     0.061
  28     -11.719   -11.767    23.486    -4.060    12.687   -12.527
  29      -9.667   -12.092    21.759    -4.936   -15.361    12.038
  30      -6.382    -9.766    16.148    -7.869    17.664   -14.265
  31     -37.460    14.890    22.569     0.207     7.120    -0.030
  32     -13.192    -1.419    14.611     0.080     4.492    -0.109
  33       0.917     6.434    -7.350     0.062     6.598    -0.174
  34     -63.156    43.808    19.348     0.539     0.017    -0.164
  35      12.796     4.638   -17.434     0.041     1.937    -0.123
  36    -113.771   163.621   -49.850     2.115   446.321    -1.914
  37      -1.014     8.506    -7.493     0.336    34.785    -3.264
  38     -22.213    -0.728    22.941    -0.122   -50.749     1.029
```

For an error bar it is repeated in LAK, on a 13×12×1 mesh of k-points. Its settings, its last cycles and its gradients are:

```
ENCUT = 600
LASPH = True
EDIFF = 1.14e-05
ISMEAR = 0
SIGMA = 0.1
METAGGA = LAK
LEFG = True

       N       E                     dE             d eps       ncg     rms          rms(c)
DAV:  30     0.739583850045E+02    0.71860E-04   -0.10088E-03 25016   0.152E-01    0.143E-01
DAV:  31     0.739585931122E+02    0.20811E-03   -0.58911E-04 24256   0.147E-01    0.599E-02
DAV:  32     0.739585989069E+02    0.57948E-05   -0.87210E-05 23152   0.590E-02
   1 F= 0.73958599E+02 E0= 0.73973375E+02  d E =-.295523E-01

Electric field gradients (V/A^2)
---------------------------------------------------------------------
 ion       V_xx      V_yy      V_zz      V_xy      V_xz      V_yz
---------------------------------------------------------------------
   1      -4.306    -7.905    12.211   -10.068   -18.449    15.445
   2      -3.483    -6.095     9.578   -11.479   -18.185    16.237
   3      -4.858    -6.546    11.405   -10.553    17.734   -16.373
   4      -4.298    -7.879    12.177   -10.060   -18.425    15.431
   5      -3.972    -5.972     9.944   -11.301    17.958   -16.443
   6      -3.950    -5.949     9.898   -11.292    17.922   -16.412
   7      -1.663     2.969    -1.307     0.020    -0.245    -0.006
   8       1.094    -0.657    -0.437    -0.007    -0.180    -0.000
   9       0.555     0.788    -1.343    -0.006    -0.012    -0.008
  10      -1.837     0.158     1.679     0.010    -0.036     0.013
  11      -0.363    -1.154     1.517    -0.002    -0.004    -0.010
  12       1.771     1.946    -3.716    -0.007     0.005    -0.013
  13       0.862    -0.704    -0.158    -0.006    -0.071     0.002
  14       0.780     0.488    -1.267    -0.002    -0.547     0.003
  15      -3.387     3.343     0.045     0.031     0.009     0.006
  16       3.983    -3.944    -0.040    -0.033    -0.118     0.003
  17      -6.498    -9.923    16.421    -7.953    17.899   -14.453
  18      -4.875    -6.563    11.438   -10.562    17.757   -16.391
  19      -5.269    -7.124    12.392   -10.054   -17.727    16.170
  20      -5.279    -7.128    12.407   -10.056   -17.761    16.199
  21      26.105   -13.453   -12.652     0.301    -0.426     0.014
  22     -11.978   -12.044    24.022    -4.103    12.861   -12.721
  23      -3.473    -6.072     9.546   -11.467   -18.157    16.211
  24      -9.729   -12.204    21.933    -5.012   -15.541    12.184
  25       3.782    -3.586    -0.196    -0.030     0.030     0.006
  26       7.651    -5.885    -1.767    -0.053     0.524     0.022
  27      26.114   -13.446   -12.668     0.280     0.521     0.064
  28     -11.848   -11.885    23.733    -4.095    12.820   -12.655
  29      -9.746   -12.200    21.946    -4.982   -15.514    12.160
  30      -6.466    -9.889    16.355    -7.954    17.885   -14.442
  31     -37.980    14.726    23.253     0.209     7.476    -0.029
  32     -13.611    -2.162    15.772     0.081     4.651    -0.105
  33       0.639     6.136    -6.775     0.062     6.742    -0.179
  34     -74.153    43.622    30.531     0.611     0.194    -0.025
  35      13.018     4.328   -17.347     0.061     2.178    -0.145
  36    -132.933   178.312   -45.379     2.404   504.905    -2.121
  37     -11.431    -5.329    16.760     0.480    37.540    -3.568
  38     -24.929    -0.603    25.533    -0.105   -59.121     1.386
```

At Ti1, atom 31 of the table, the tensor's principal values are 14.89, 23.40 and -38.29 V/Å². As 1 V/Å² is 10²⁰ V/m², Vzz = -3.829×10²¹ V/m², and η = |1.489 − (2.340)|/3.829 = 0.22. Its coupling is C_Q = eQVzz/h = 0.02418 × (247) × (-3.829) = -22.871 MHz.

| Site | Atoms | Vzz (10²¹ V/m²) | η |
| --- | --- | --- | --- |
| H1 | 1 | +3.219 ± 0.038 | 0.00 ± <0.01 |
| H2 | 1 | +3.223 ± 0.036 | 0.00 ± <0.01 |
| H3 | 1 | +3.210 ± 0.040 | 0.00 ± <0.01 |
| H4 | 1 | +3.212 ± 0.040 | 0.00 ± <0.01 |
| H5 | 1 | +3.220 ± 0.037 | 0.00 ± <0.01 |
| H6 | 1 | +3.215 ± 0.036 | 0.00 ± <0.01 |
| H7 | 1 | +0.276 ± 0.021 | 0.24 ± 0.03 |
| H8 | 1 | +0.100 ± 0.011 | 0.31 ± 0.13 |
| H9 | 1 | -0.134 ± <0.001 | 0.17 ± <0.01 |
| H10 | 1 | -0.176 ± 0.008 | 0.84 ± 0.01 |
| H11 | 1 | +0.147 ± 0.005 | 0.50 ± 0.02 |
| H12 | 1 | -0.365 ± 0.007 | 0.04 ± <0.01 |
| H13 | 1 | +0.074 ± 0.012 | 0.81 ± 0.19 |
| H14 | 1 | -0.128 ± 0.013 | 0.31 ± <0.01 |
| H15 | 1 | -0.323 ± 0.016 | 0.95 ± 0.02 |
| H16 | 1 | -0.375 ± 0.024 | 1.00 ± 0.02 |
| H17 | 1 | +3.226 ± 0.035 | 0.00 ± <0.01 |
| H18 | 1 | +3.217 ± 0.038 | 0.00 ± <0.01 |
| H19 | 1 | +3.217 ± 0.035 | 0.00 ± <0.01 |
| H20 | 1 | +3.219 ± 0.037 | 0.00 ± <0.01 |
| H21 | 1 | +2.608 ± 0.003 | 0.03 ± <0.01 |
| H22 | 1 | +3.184 ± 0.035 | 0.00 ± <0.01 |
| H23 | 1 | +3.216 ± 0.037 | 0.00 ± <0.01 |
| H24 | 1 | +3.181 ± 0.039 | 0.00 ± <0.01 |
| H25 | 1 | +0.374 ± 0.005 | 0.87 ± 0.03 |
| H26 | 1 | +0.747 ± 0.021 | 0.52 ± 0.01 |
| H27 | 1 | +2.609 ± 0.003 | 0.03 ± <0.01 |
| H28 | 1 | +3.158 ± 0.033 | 0.00 ± <0.01 |
| H29 | 1 | +3.187 ± 0.030 | 0.00 ± <0.01 |
| H30 | 1 | +3.216 ± 0.040 | 0.00 ± <0.01 |
| Ti1 | 1 | -3.829 ± 0.059 | 0.22 ± 0.02 |
| Ti2 | 1 | +1.532 ± 0.117 | 0.81 ± 0.08 |
| Ti3 | 1 | -1.100 ± 0.024 | 0.17 ± 0.03 |
| Y1 | 1 | -6.316 ± 1.100 | 0.39 ± 0.21 |
| Y2 | 1 | -1.756 ± 0.005 | 0.47 ± 0.03 |
| Pb1 | 1 | -52.929 ± 6.668 | 0.38 ± 0.02 |
| Pb2 | 1 | -3.933 ± 0.358 | 0.57 ± 0.18 |
| Pb3 | 1 | +5.592 ± 0.868 | 0.97 ± 0.01 |

| Site | Nucleus | C_Q (MHz) | Lines with no applied or hyperfine field (MHz) |
| --- | --- | --- | --- |
| H1 | ²H | +0.222 ± 0.003 | 0.167, 0.167 |
| H2 | ²H | +0.223 ± 0.003 | 0.167, 0.167 |
| H3 | ²H | +0.222 ± 0.003 | 0.166, 0.167 |
| H4 | ²H | +0.222 ± 0.003 | 0.166, 0.167 |
| H5 | ²H | +0.223 ± 0.003 | 0.167, 0.167 |
| H6 | ²H | +0.222 ± 0.002 | 0.166, 0.167 |
| H7 | ²H | +0.019 ± 0.001 | 0.013, 0.015 |
| H8 | ²H | +0.007 ± 0.001 | 0.005, 0.006 |
| H9 | ²H | -0.009 ± <0.001 | 0.007, 0.007 |
| H10 | ²H | -0.012 ± 0.001 | 0.007, 0.012 |
| H11 | ²H | +0.010 ± <0.001 | 0.006, 0.009 |
| H12 | ²H | -0.025 ± <0.001 | 0.019, 0.019 |
| H13 | ²H | +0.005 ± 0.001 | 0.003, 0.005 |
| H14 | ²H | -0.009 ± 0.001 | 0.006, 0.007 |
| H15 | ²H | -0.022 ± 0.001 | 0.011, 0.022 |
| H16 | ²H | -0.026 ± 0.002 | 0.013, 0.026 |
| H17 | ²H | +0.223 ± 0.002 | 0.167, 0.167 |
| H18 | ²H | +0.222 ± 0.003 | 0.167, 0.167 |
| H19 | ²H | +0.222 ± 0.002 | 0.167, 0.167 |
| H20 | ²H | +0.222 ± 0.003 | 0.167, 0.167 |
| H21 | ²H | +0.180 ± <0.001 | 0.134, 0.137 |
| H22 | ²H | +0.220 ± 0.002 | 0.165, 0.165 |
| H23 | ²H | +0.222 ± 0.003 | 0.167, 0.167 |
| H24 | ²H | +0.220 ± 0.003 | 0.165, 0.165 |
| H25 | ²H | +0.026 ± <0.001 | 0.014, 0.025 |
| H26 | ²H | +0.052 ± 0.001 | 0.032, 0.045 |
| H27 | ²H | +0.180 ± <0.001 | 0.134, 0.137 |
| H28 | ²H | +0.218 ± 0.002 | 0.164, 0.164 |
| H29 | ²H | +0.220 ± 0.002 | 0.165, 0.165 |
| H30 | ²H | +0.222 ± 0.003 | 0.167, 0.167 |
| Ti1 | ⁴⁹Ti | -22.87 ± 0.35 | 1.90, 3.19, 4.88 |
| Ti2 | ⁴⁹Ti | +9.15 ± 0.70 | 1.51, 1.19, 1.82 |
| Ti3 | ⁴⁹Ti | -6.57 ± 0.14 | 0.52, 0.92, 1.40 |

## H2, a competing phase

Within 0.02 Å its space group is Cmce, and its cell of 4 atoms has these vectors in Å, which fix x, y and z: a₁ = (2.3016, -2.2542, 0.0000); a₂ = (2.3016, 2.2542, 0.0000); a₃ = (0.0000, 0.0000, 4.5884). Each atom's number in VASP's tables for this cell (a supercell has its own), its site and its fractional coordinates are:

```
  1 H1    0.93988 0.06012 0.55553
  2 H1    0.43988 0.56012 0.94447
  3 H1    0.56012 0.43988 0.05553
  4 H1    0.06012 0.93988 0.44447
```

| Site | Atoms in the cell | Neighbours (within 1.2 times either atom's nearest, as they are or scaled by covalent radii, with no atom but hydrogen between; a cation among anions lists only those) |
| --- | --- | --- |
| H1 | 4 | 1 H at 0.74 Å |

The main run is in r²SCAN, on a 7×7×5 mesh of k-points. Its settings, its last cycles and its gradients are:

```
ENCUT = 600
LASPH = True
EDIFF = 8e-07
ISMEAR = 0
SIGMA = 0.03
METAGGA = R2SCAN
LEFG = True

       N       E                     dE             d eps       ncg     rms          rms(c)
DAV:   4    -0.138049742094E+02    0.48000E-05   -0.44373E-06  1944   0.985E-03    0.382E-03
DAV:   5    -0.138049755950E+02   -0.13856E-05   -0.15283E-06  1688   0.701E-03    0.853E-04
DAV:   6    -0.138049759086E+02   -0.31361E-06   -0.93583E-08  2000   0.164E-03
   1 F= -.13804976E+02 E0= -.13804976E+02  d E =-.204027E-30

Electric field gradients (V/A^2)
---------------------------------------------------------------------
 ion       V_xx      V_yy      V_zz      V_xy      V_xz      V_yz
---------------------------------------------------------------------
   1     -16.103     9.535     6.567    -0.000    -0.000    24.013
   2     -16.103     9.535     6.567    -0.000     0.000   -24.013
   3     -16.103     9.535     6.567    -0.000     0.000   -24.013
   4     -16.103     9.535     6.567    -0.000    -0.000    24.013
```

For an error bar it is repeated in LAK, on a 7×7×5 mesh of k-points. Its settings, its last cycles and its gradients are:

```
ENCUT = 600
LASPH = True
EDIFF = 8e-07
ISMEAR = 0
SIGMA = 0.03
METAGGA = LAK
LEFG = True

       N       E                     dE             d eps       ncg     rms          rms(c)
DAV:   4    -0.139441379681E+02   -0.10919E-05   -0.23912E-05  1784   0.263E-02    0.626E-03
DAV:   5    -0.139441300863E+02    0.78818E-05   -0.88131E-06  1784   0.128E-02    0.144E-03
DAV:   6    -0.139441301026E+02   -0.16335E-07   -0.34660E-07  1840   0.262E-03
   1 F= -.13944130E+02 E0= -.13944130E+02  d E =-.500380E-20

Electric field gradients (V/A^2)
---------------------------------------------------------------------
 ion       V_xx      V_yy      V_zz      V_xy      V_xz      V_yz
---------------------------------------------------------------------
   1     -16.281     9.643     6.639    -0.000     0.000    24.297
   2     -16.281     9.643     6.639    -0.000     0.000   -24.297
   3     -16.281     9.643     6.639    -0.000     0.000   -24.297
   4     -16.281     9.643     6.639    -0.000    -0.000    24.297
```

At H1, atom 1 of the table, the tensor's principal values are -16.01, -16.10 and 32.11 V/Å². As 1 V/Å² is 10²⁰ V/m², Vzz = 3.211×10²¹ V/m², and η = |-1.601 − (-1.610)|/3.211 = 0.00. Its coupling is C_Q = eQVzz/h = 0.02418 × (2.858) × (3.211) = 0.222 MHz.

| Site | Atoms | Vzz (10²¹ V/m²) | η |
| --- | --- | --- | --- |
| H1 | 4 | +3.211 ± 0.037 | 0.00 ± <0.01 |

| Site | Nucleus | C_Q (MHz) | Lines with no applied or hyperfine field (MHz) |
| --- | --- | --- | --- |
| H1 | ²H | +0.222 ± 0.003 | 0.166, 0.167 |

## TiH2, a competing phase

Within 0.02 Å its space group is Fm-3m, and its cell of 3 atoms has these vectors in Å, which fix x, y and z: a₁ = (0.0000, 2.1968, 2.1968); a₂ = (2.1968, 0.0000, 2.1968); a₃ = (2.1968, 2.1968, 0.0000). Each atom's number in VASP's tables for this cell (a supercell has its own), its site and its fractional coordinates are:

```
  1 H1    0.75000 0.75000 0.75000
  2 H1    0.25000 0.25000 0.25000
  3 Ti1   0.50000 0.50000 0.50000
```

| Site | Atoms in the cell | Neighbours (within 1.2 times either atom's nearest, as they are or scaled by covalent radii, with no atom but hydrogen between; a cation among anions lists only those) |
| --- | --- | --- |
| H1 | 2 | 4 Ti at 1.90 Å; 6 H at 2.20 Å |
| Ti1 | 1 | 8 H at 1.90 Å |

The main run is in r²SCAN, on a 16×16×16 mesh of k-points. Its settings, its last cycles and its gradients are:

```
ENCUT = 600
LASPH = True
EDIFF = 6e-07
ISMEAR = 0
SIGMA = 0.1
METAGGA = R2SCAN
LEFG = True

       N       E                     dE             d eps       ncg     rms          rms(c)
DAV:   5    -0.237162393802E+02   -0.21563E-05   -0.14974E-05  6680   0.100E-01    0.535E-03
DAV:   6    -0.237162403712E+02   -0.99106E-06   -0.64122E-07  4220   0.211E-02    0.680E-04
DAV:   7    -0.237162403684E+02    0.28419E-08   -0.26638E-07  2414   0.955E-03
   1 F= -.23716240E+02 E0= -.23711465E+02  d E =-.955116E-02

Electric field gradients (V/A^2)
---------------------------------------------------------------------
 ion       V_xx      V_yy      V_zz      V_xy      V_xz      V_yz
---------------------------------------------------------------------
   1       0.000     0.000    -0.000    -0.001    -0.001    -0.001
   2       0.000     0.000    -0.000    -0.001    -0.001    -0.001
   3      -0.000    -0.000     0.000     0.000     0.000     0.000
```

For an error bar it is repeated in LAK, on a 16×16×16 mesh of k-points. Its settings, its last cycles and its gradients are:

```
ENCUT = 600
LASPH = True
EDIFF = 6e-07
ISMEAR = 0
SIGMA = 0.1
METAGGA = LAK
LEFG = True

       N       E                     dE             d eps       ncg     rms          rms(c)
DAV:   6    -0.120000589786E+02    0.42295E-05   -0.71945E-06  6226   0.415E-02    0.176E-03
DAV:   7    -0.120000600492E+02   -0.10705E-05   -0.27606E-07  2660   0.773E-03    0.125E-03
DAV:   8    -0.120000604735E+02   -0.42434E-06   -0.16539E-07  2396   0.134E-02
   1 F= -.12000060E+02 E0= -.11995363E+02  d E =-.939481E-02

Electric field gradients (V/A^2)
---------------------------------------------------------------------
 ion       V_xx      V_yy      V_zz      V_xy      V_xz      V_yz
---------------------------------------------------------------------
   1       0.000     0.000    -0.000    -0.001    -0.001    -0.001
   2       0.000     0.000    -0.000    -0.001    -0.001    -0.001
   3      -0.000    -0.000     0.000     0.000     0.000     0.000
```

Every gradient is under 0.005×10²¹ V/m², which is the numerical noise.

| Site | Atoms | Vzz (10²¹ V/m²) | η |
| --- | --- | --- | --- |
| H1 | 2 | +0.000 ± <0.001 | none |
| Ti1 | 1 | +0.000 ± <0.001 | none |

## YH3, a competing phase

Within 0.02 Å its space group is P63cm, and its cell of 24 atoms has these vectors in Å, which fix x, y and z: a₁ = (6.3138, 0.0000, 0.0000); a₂ = (-3.1569, 5.4679, 0.0000); a₃ = (0.0000, 0.0000, 6.6003). Each atom's number in VASP's tables for this cell (a supercell has its own), its site and its fractional coordinates are:

```
  1 H1    0.30017 0.30017 0.59038
  2 H1    0.69983 0.00000 0.59038
  3 H1    0.00000 0.69983 0.59038
  4 H1    0.69983 0.69983 0.09038
  5 H1    0.30017 0.00000 0.09038
  6 H1    0.00000 0.30017 0.09038
  7 H2    0.35739 0.35738 0.90960
  8 H2    0.64262 0.00000 0.90960
  9 H2    0.00000 0.64261 0.90960
 10 H2    0.64262 0.64261 0.40960
 11 H2    0.35739 0.00000 0.40960
 12 H2    0.00000 0.35738 0.40960
 13 H3    0.00000 0.00000 0.81676
 14 H3    0.00000 0.00000 0.31676
 15 H4    0.33333 0.66667 0.70484
 16 H4    0.66667 0.33333 0.70484
 17 H4    0.66667 0.33333 0.20484
 18 H4    0.33333 0.66667 0.20484
 19 Y1    0.67075 0.67075 0.75054
 20 Y1    0.32925 0.00000 0.75054
 21 Y1    0.00000 0.32925 0.75054
 22 Y1    0.32925 0.32925 0.25054
 23 Y1    0.67075 0.00000 0.25054
 24 Y1    0.00000 0.67075 0.25054
```

| Site | Atoms in the cell | Neighbours (within 1.2 times either atom's nearest, as they are or scaled by covalent radii, with no atom but hydrogen between; a cation among anions lists only those) |
| --- | --- | --- |
| H1 | 6 | 7 H at 2.14–2.47 Å; 4 Y at 2.25–2.57 Å |
| H2 | 6 | 7 H at 2.14–2.47 Å; 4 Y at 2.24–2.41 Å |
| H3 | 2 | 3 Y at 2.12 Å; 6 H at 2.34–2.41 Å |
| H4 | 4 | 3 Y at 2.14 Å; 6 H at 2.34–2.44 Å |
| Y1 | 6 | 11 H at 2.12–2.57 Å |

The main run is in r²SCAN, on a 4×4×4 mesh of k-points. Its settings, its last cycles and its gradients are:

```
ENCUT = 600
LASPH = True
EDIFF = 4.8e-06
ISMEAR = 0
SIGMA = 0.03
METAGGA = R2SCAN
LEFG = True

       N       E                     dE             d eps       ncg     rms          rms(c)
DAV:   6    -0.201196176170E+03    0.28753E-03   -0.52533E-04  1808   0.828E-02    0.242E-01
DAV:   7    -0.201196162033E+03    0.14136E-04   -0.10558E-04  1992   0.360E-02    0.598E-02
DAV:   8    -0.201196159717E+03    0.23166E-05   -0.48577E-06  1248   0.875E-03
   1 F= -.20119616E+03 E0= -.20119616E+03  d E =-.437969E-05

Electric field gradients (V/A^2)
---------------------------------------------------------------------
 ion       V_xx      V_yy      V_zz      V_xy      V_xz      V_yz
---------------------------------------------------------------------
   1      -0.052    -1.480     1.532    -1.237    -0.631    -1.093
   2      -2.200     0.668     1.532     0.003     1.262     0.000
   3      -0.052    -1.480     1.532     1.243    -0.631     1.093
   4      -0.052    -1.480     1.532    -1.237     0.631     1.093
   5      -2.200     0.668     1.532     0.003    -1.262     0.000
   6      -0.052    -1.480     1.532     1.243     0.631    -1.093
   7      -1.122    -0.250     1.373     0.755    -0.509    -0.882
   8       0.184    -1.555     1.372     0.002     1.019     0.000
   9      -1.122    -0.249     1.372    -0.752    -0.509     0.883
  10      -1.122    -0.250     1.373     0.755     0.510     0.883
  11       0.184    -1.555     1.372     0.002    -1.019     0.000
  12      -1.122    -0.250     1.372    -0.752     0.510    -0.882
  13       2.798     2.801    -5.599     0.003     0.000     0.000
  14       2.797     2.801    -5.599     0.003     0.000     0.000
  15       2.780     2.781    -5.561     0.000     0.000     0.000
  16       2.780     2.781    -5.561     0.000     0.000     0.000
  17       2.780     2.781    -5.561     0.000     0.000     0.000
  18       2.780     2.781    -5.561     0.000     0.000     0.000
  19     -13.758   -20.092    33.850    -5.485     3.977     6.889
  20     -23.259   -10.591    33.850     0.000    -7.954     0.000
  21     -13.758   -20.092    33.850     5.486     3.977    -6.889
  22     -13.759   -20.092    33.851    -5.485    -3.977    -6.889
  23     -23.259   -10.591    33.850     0.001     7.955    -0.000
  24     -13.759   -20.091    33.850     5.486    -3.977     6.889
```

For an error bar it is repeated in LAK, on a 4×4×4 mesh of k-points. Its settings, its last cycles and its gradients are:

```
ENCUT = 600
LASPH = True
EDIFF = 4.8e-06
ISMEAR = 0
SIGMA = 0.03
METAGGA = LAK
LEFG = True

       N       E                     dE             d eps       ncg     rms          rms(c)
DAV:   8     0.185885256037E+02   -0.23747E-04   -0.15088E-05  1600   0.158E-02    0.463E-02
DAV:   9     0.185885178082E+02   -0.77955E-05   -0.16296E-06  1120   0.559E-03    0.206E-02
DAV:  10     0.185885134330E+02   -0.43752E-05   -0.97195E-07  1056   0.390E-03
   1 F= 0.18588513E+02 E0= 0.18588513E+02  d E =-.172125E-27

Electric field gradients (V/A^2)
---------------------------------------------------------------------
 ion       V_xx      V_yy      V_zz      V_xy      V_xz      V_yz
---------------------------------------------------------------------
   1      -0.039    -1.505     1.545    -1.270    -0.644    -1.115
   2      -2.244     0.699     1.545     0.003     1.288     0.000
   3      -0.039    -1.505     1.545     1.276    -0.644     1.116
   4      -0.039    -1.505     1.545    -1.270     0.644     1.116
   5      -2.244     0.699     1.545     0.003    -1.288     0.000
   6      -0.039    -1.505     1.545     1.276     0.644    -1.115
   7      -1.146    -0.241     1.387     0.784    -0.531    -0.919
   8       0.210    -1.596     1.386     0.002     1.062     0.000
   9      -1.146    -0.240     1.386    -0.781    -0.531     0.919
  10      -1.146    -0.241     1.387     0.784     0.531     0.919
  11       0.210    -1.595     1.386     0.002    -1.062     0.000
  12      -1.146    -0.240     1.386    -0.781     0.531    -0.919
  13       2.874     2.877    -5.751     0.003     0.000     0.000
  14       2.873     2.877    -5.750     0.003     0.000     0.000
  15       2.845     2.845    -5.690     0.000     0.000     0.000
  16       2.845     2.845    -5.690     0.000     0.000     0.000
  17       2.845     2.845    -5.690     0.000     0.000     0.000
  18       2.845     2.845    -5.690     0.001     0.000     0.000
  19     -19.087   -25.821    44.908    -5.832     3.668     6.354
  20     -29.189   -15.719    44.908     0.000    -7.336     0.000
  21     -19.087   -25.821    44.908     5.833     3.668    -6.353
  22     -19.088   -25.821    44.909    -5.831    -3.668    -6.354
  23     -29.188   -15.720    44.908     0.001     7.336    -0.000
  24     -19.088   -25.821    44.908     5.832    -3.668     6.353
```

At H3, atom 13 of the table, the tensor's principal values are 2.80, 2.80 and -5.60 V/Å². As 1 V/Å² is 10²⁰ V/m², Vzz = -0.560×10²¹ V/m², and η = |0.280 − (0.280)|/0.560 = 0.00. Its coupling is C_Q = eQVzz/h = 0.02418 × (2.858) × (-0.560) = -0.039 MHz.

| Site | Atoms | Vzz (10²¹ V/m²) | η |
| --- | --- | --- | --- |
| H1 | 6 | -0.258 ± 0.005 | 0.48 ± 0.01 |
| H2 | 6 | +0.196 ± 0.005 | 0.59 ± <0.01 |
| H3 | 2 | -0.560 ± 0.015 | 0.00 ± <0.01 |
| H4 | 4 | -0.556 ± 0.013 | 0.00 ± <0.01 |
| Y1 | 6 | +3.494 ± 1.069 | 0.39 ± 0.08 |

| Site | Nucleus | C_Q (MHz) | Lines with no applied or hyperfine field (MHz) |
| --- | --- | --- | --- |
| H1 | ²H | -0.018 ± <0.001 | 0.011, 0.016 |
| H2 | ²H | +0.014 ± <0.001 | 0.008, 0.012 |
| H3 | ²H | -0.039 ± 0.001 | 0.029, 0.029 |
| H4 | ²H | -0.038 ± 0.001 | 0.029, 0.029 |

## Pb, a competing phase

Within 0.02 Å its space group is Fm-3m, and its cell of 1 atom has these vectors in Å, which fix x, y and z: a₁ = (0.0000, 2.4837, 2.4837); a₂ = (2.4837, 0.0000, 2.4837); a₃ = (2.4837, 2.4837, 0.0000). Each atom's number in VASP's tables for this cell (a supercell has its own), its site and its fractional coordinates are:

```
  1 Pb1   0.50000 0.50000 0.50000
```

| Site | Atoms in the cell | Neighbours (within 1.2 times either atom's nearest, as they are or scaled by covalent radii, with no atom but hydrogen between; a cation among anions lists only those) |
| --- | --- | --- |
| Pb1 | 1 | 12 Pb at 3.51 Å |

The main run is in r²SCAN, on a 14×14×14 mesh of k-points. Its settings, its last cycles and its gradients are:

```
ENCUT = 600
LASPH = True
EDIFF = 2e-07
ISMEAR = 0
SIGMA = 0.1
METAGGA = R2SCAN
LEFG = True

       N       E                     dE             d eps       ncg     rms          rms(c)
DAV:   6    -0.560546430472E+02   -0.20570E-05   -0.49123E-07  4424   0.115E-02    0.640E-04
DAV:   7    -0.560546440357E+02   -0.98852E-06   -0.37606E-08  2752   0.290E-03    0.122E-04
DAV:   8    -0.560546440374E+02   -0.17585E-08   -0.10039E-08  2264   0.172E-03
   1 F= -.56054644E+02 E0= -.56053488E+02  d E =-.231203E-02

Electric field gradients (V/A^2)
---------------------------------------------------------------------
 ion       V_xx      V_yy      V_zz      V_xy      V_xz      V_yz
---------------------------------------------------------------------
   1       0.000     0.000    -0.000    -0.001    -0.001    -0.001
```

For an error bar it is repeated in LAK, on a 14×14×14 mesh of k-points. Its settings, its last cycles and its gradients are:

```
ENCUT = 600
LASPH = True
EDIFF = 2e-07
ISMEAR = 0
SIGMA = 0.1
METAGGA = LAK
LEFG = True

       N       E                     dE             d eps       ncg     rms          rms(c)
DAV:   9     0.543904354632E+02    0.48715E-06   -0.28589E-08  2328   0.476E-03    0.866E-05
DAV:  10     0.543904351557E+02   -0.30751E-06   -0.29869E-09  2144   0.100E-03    0.431E-05
DAV:  11     0.543904351066E+02   -0.49120E-07   -0.16924E-09  1976   0.561E-04
   1 F= 0.54390435E+02 E0= 0.54391610E+02  d E =-.234952E-02

Electric field gradients (V/A^2)
---------------------------------------------------------------------
 ion       V_xx      V_yy      V_zz      V_xy      V_xz      V_yz
---------------------------------------------------------------------
   1       0.000     0.000    -0.000    -0.001    -0.001    -0.001
```

Every gradient is under 0.005×10²¹ V/m², which is the numerical noise.

| Site | Atoms | Vzz (10²¹ V/m²) | η |
| --- | --- | --- | --- |
| Pb1 | 1 | +0.000 ± <0.001 | none |

## Pictures

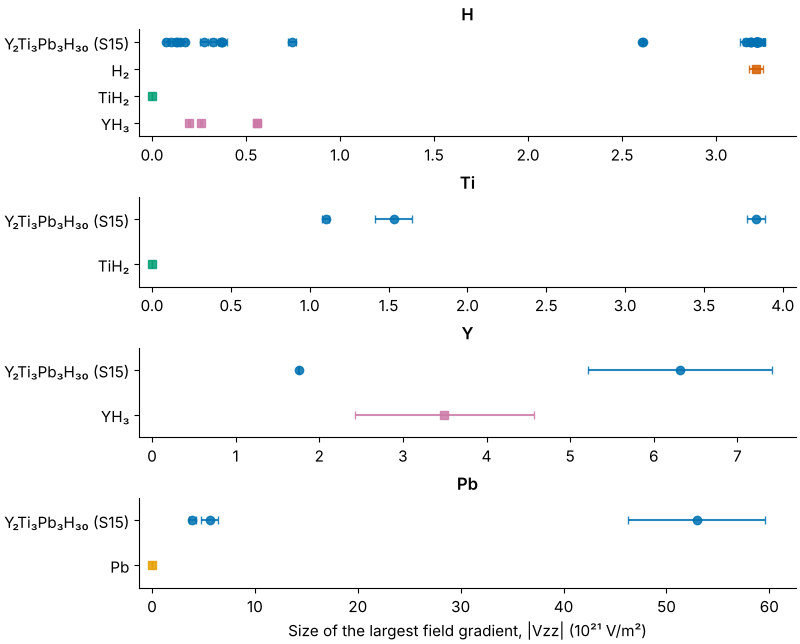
The size of the largest principal field gradient, |Vzz|, at each site of Y2Ti3Pb3H30 (S15), as circles, and of its competing phases, as squares, in VASP's r²SCAN. A bar is the change to LAK. Each element has its own scale.

## Wall times

Each is the whole time from the start to the converged result. Like runs can differ several times over from one machine to another.

```
VASP, r²SCAN, field gradients, Y2Ti3Pb3H30 (S15), 38 atoms, 600 eV, 13×12×1 k-points: 108.9 min on 16 virtual CPU cores (AMD EPYC)
VASP, LAK, field gradients, Y2Ti3Pb3H30 (S15), 38 atoms, 600 eV, 13×12×1 k-points: 261.0 min on 16 virtual CPU cores (AMD EPYC)
VASP, r²SCAN, field gradients, H2, 4 atoms, 600 eV, 7×7×5 k-points: 0.17 min on 16 virtual CPU cores (AMD EPYC)
VASP, LAK, field gradients, H2, 4 atoms, 600 eV, 7×7×5 k-points: 0.25 min on 16 virtual CPU cores (AMD EPYC)
VASP, r²SCAN, field gradients, TiH2, 3 atoms, 600 eV, 16×16×16 k-points: 0.32 min on 16 virtual CPU cores (AMD EPYC)
VASP, LAK, field gradients, TiH2, 3 atoms, 600 eV, 16×16×16 k-points: 0.23 min on 16 virtual CPU cores (AMD EPYC)
VASP, r²SCAN, field gradients, YH3, 24 atoms, 600 eV, 4×4×4 k-points: 1.1 min on 16 virtual CPU cores (AMD EPYC)
VASP, LAK, field gradients, YH3, 24 atoms, 600 eV, 4×4×4 k-points: 1.9 min on 16 virtual CPU cores (AMD EPYC)
VASP, r²SCAN, field gradients, Pb, 1 atoms, 600 eV, 14×14×14 k-points: 0.32 min on 16 virtual CPU cores (AMD EPYC)
VASP, LAK, field gradients, Pb, 1 atoms, 600 eV, 14×14×14 k-points: 0.42 min on 16 virtual CPU cores (AMD EPYC)
```

## Warnings and later runs

These are from the report's output for this calculation, and apply here too.

Warning: VASP freezes the atoms' inner shells, so their response is missing from its field gradients, and from their ±. In tests with a second program, our DFT code, freezing them usually left the gradients too small at Pb, often by more than such a ±. Any quadrupole coupling, splitting or resonance there would share that error.

Further known sources of error: the PAW files or their frozen cores.
